# The orderings of Mg3Ga2B4O12 on framework F3

The nominal charges in Mg3Ga2B4O12 are Mg +2, Ga +3, B +3 and O -2. This lists ways in which its elements can be arranged on one framework, each relaxed, atoms and cell together. These energies come from a learned interatomic potential, not from DFT, and are for static structures at zero pressure.

Framework F3 was taken from state S8. In its cell of 63 atoms, Mg and Ga share sites, which gives 5005 arrangements. With the shared sites taken as alike it has space group P-1, and 6 symmetry operations map the cell on itself. Symmetry leaves 855 distinct ones, and all were relaxed.

The mean cell, in Å and degrees: a 8.644, b 9.320, c 9.792, α 120.0, β 84.2, γ 119.6
Its other atoms, in fractional coordinates:
B 0.493 0.726 0.715
B 0.193 0.220 0.294
B 0.807 0.780 0.706
B 0.507 0.271 0.284
B 0.493 0.394 0.715
B 0.192 0.886 0.294
B 0.807 0.447 0.706
B 0.508 0.942 0.286
B 0.493 0.060 0.715
B 0.192 0.552 0.294
B 0.808 0.114 0.707
B 0.507 0.607 0.284
O 0.534 0.534 0.878
O 0.142 0.137 0.131
O 0.370 0.298 0.356
O 0.319 0.616 0.638
O 0.857 0.863 0.870
O 0.465 0.468 0.122
O 0.682 0.383 0.363
O 0.630 0.699 0.642
O 0.186 0.521 0.872
O 0.815 0.479 0.129
O 0.067 0.220 0.391
O 0.933 0.780 0.610
O 0.536 0.200 0.878
O 0.142 0.803 0.131
O 0.370 0.966 0.357
O 0.319 0.283 0.637
O 0.858 0.530 0.869
O 0.466 0.132 0.122
O 0.682 0.054 0.364
O 0.630 0.369 0.643
O 0.184 0.188 0.871
O 0.814 0.144 0.128
O 0.066 0.885 0.391
O 0.933 0.447 0.608
O 0.535 0.864 0.878
O 0.142 0.470 0.131
O 0.370 0.633 0.357
O 0.319 0.949 0.638
O 0.857 0.196 0.870
O 0.468 0.803 0.123
O 0.681 0.718 0.362
O 0.630 0.034 0.643
O 0.185 0.853 0.872
O 0.814 0.814 0.127
O 0.066 0.549 0.391
O 0.934 0.116 0.610
The shared sites:
1 0.001 0.833 0.000
2 0.317 0.471 0.975
3 0.681 0.525 0.022
4 0.152 0.372 0.635
5 0.848 0.628 0.366
6 0.000 0.500 0.000
7 0.319 0.140 0.976
8 0.682 0.195 0.024
9 0.151 0.039 0.634
10 0.849 0.295 0.366
11 0.001 0.167 0.000
12 0.318 0.808 0.977
13 0.682 0.860 0.023
14 0.151 0.706 0.635
15 0.850 0.962 0.366

Each line gives the elements on the shared sites in that order, the space group before relaxing if it isn't P1, the number of arrangements that symmetry makes the same as this one, the relaxed volume in Å³/atom, and the energy in meV per atom above the lowest state of Mg3Ga2B4O12 that the search found. These are the 100 lowest of the 855, in no order.

Ga Ga Mg Mg Mg Ga Mg Ga Ga Ga Mg Mg Mg Mg Mg, ×6, 9.22, +14.0
Mg Mg Ga Mg Ga Mg Ga Ga Mg Mg Mg Ga Mg Ga Mg, P-1, ×3, 9.32, +15.8
Mg Ga Ga Mg Mg Mg Mg Ga Mg Mg Ga Ga Mg Mg Ga, ×6, 9.28, +11.6
Mg Ga Ga Mg Mg Mg Ga Mg Mg Mg Ga Mg Ga Ga Mg, ×6, 9.35, +14.4
Mg Mg Ga Ga Mg Mg Ga Mg Mg Mg Ga Mg Ga Ga Mg, ×6, 9.24, +15.6
Mg Mg Ga Mg Mg Ga Ga Mg Mg Mg Ga Mg Mg Ga Ga, P-1, ×3, 9.24, +15.0
Ga Ga Mg Mg Mg Mg Mg Ga Mg Mg Mg Ga Ga Ga Mg, ×6, 9.31, +14.0
Ga Ga Mg Mg Ga Mg Ga Mg Mg Mg Mg Ga Ga Mg Mg, ×6, 9.30, +15.9
Mg Mg Mg Mg Ga Mg Ga Mg Mg Mg Ga Ga Ga Ga Mg, ×6, 9.24, +15.9
Mg Ga Ga Mg Mg Mg Mg Ga Mg Mg Mg Ga Ga Mg Ga, ×6, 9.45, +12.0
Mg Ga Mg Mg Ga Mg Mg Ga Mg Mg Mg Ga Mg Ga Ga, ×6, 9.26, +14.3
Mg Ga Ga Mg Mg Mg Mg Mg Ga Mg Mg Ga Ga Ga Mg, ×6, 9.24, +15.6
Mg Ga Ga Mg Mg Mg Mg Ga Mg Mg Mg Ga Mg Ga Ga, ×6, 9.25, +11.0
Ga Ga Ga Mg Mg Mg Mg Ga Mg Mg Mg Mg Mg Ga Ga, ×6, 9.22, +15.9
Mg Ga Mg Mg Ga Mg Mg Ga Mg Mg Mg Ga Ga Mg Ga, ×6, 9.28, +14.6
Mg Ga Ga Mg Mg Mg Ga Mg Mg Ga Mg Ga Mg Mg Ga, ×6, 9.27, +13.8
Mg Ga Ga Mg Mg Mg Ga Ga Mg Mg Mg Ga Mg Mg Ga, ×6, 9.46, +8.8
Mg Mg Mg Mg Ga Ga Ga Mg Mg Mg Mg Mg Ga Ga Ga, ×6, 9.22, +16.0
Ga Ga Ga Mg Mg Mg Ga Mg Mg Mg Mg Ga Ga Mg Mg, ×6, 9.55, +15.3
Mg Mg Ga Mg Mg Mg Ga Mg Mg Mg Ga Ga Ga Ga Mg, ×6, 9.29, +12.8
Mg Ga Ga Mg Mg Mg Mg Mg Ga Mg Mg Ga Ga Mg Ga, ×6, 9.26, +14.9
Mg Ga Ga Mg Mg Mg Mg Mg Mg Ga Mg Ga Ga Ga Mg, ×6, 9.24, +14.4
Mg Ga Ga Mg Mg Mg Mg Ga Mg Mg Mg Ga Ga Ga Mg, ×6, 9.45, +9.2
Ga Ga Ga Mg Mg Mg Mg Ga Mg Mg Mg Mg Ga Ga Mg, ×6, 9.31, +14.3
Mg Ga Ga Mg Ga Mg Mg Mg Mg Mg Mg Ga Ga Ga Mg, P-1, ×3, 9.26, +12.9
Mg Mg Ga Mg Mg Mg Ga Mg Mg Mg Ga Ga Mg Ga Ga, ×6, 9.24, +13.5
Mg Ga Ga Mg Mg Mg Ga Ga Mg Mg Mg Ga Ga Mg Mg, P-1, ×1, 9.59, +4.3
Mg Ga Mg Mg Ga Mg Ga Mg Mg Mg Mg Mg Ga Ga Ga, ×6, 9.24, +14.4
Mg Ga Ga Mg Mg Mg Ga Mg Mg Mg Mg Mg Ga Ga Ga, ×6, 9.31, +12.4
Mg Ga Ga Mg Mg Mg Ga Ga Mg Mg Mg Ga Mg Ga Mg, ×6, 9.46, +11.6
Ga Ga Ga Mg Mg Mg Ga Ga Mg Mg Mg Mg Mg Ga Mg, ×6, 9.30, +15.2
Ga Ga Mg Mg Ga Mg Mg Ga Mg Mg Mg Mg Ga Ga Mg, ×6, 9.25, +13.1
Mg Ga Mg Mg Mg Ga Ga Mg Mg Mg Mg Mg Ga Ga Ga, ×6, 9.23, +11.9
Mg Ga Ga Mg Mg Ga Mg Mg Mg Mg Mg Ga Ga Ga Mg, ×6, 9.30, +15.6
Ga Ga Ga Mg Mg Ga Ga Mg Mg Mg Mg Mg Ga Mg Mg, ×6, 9.37, +15.2
Ga Ga Mg Mg Mg Mg Mg Ga Mg Mg Ga Ga Mg Mg Ga, ×6, 9.28, +13.8
Mg Mg Mg Mg Ga Ga Ga Mg Mg Mg Ga Mg Ga Ga Mg, ×6, 9.23, +15.5
Mg Mg Ga Mg Mg Mg Ga Mg Mg Mg Mg Ga Ga Ga Ga, P-1, ×3, 9.28, +14.3
Mg Ga Mg Mg Mg Ga Mg Ga Mg Mg Mg Ga Ga Ga Mg, ×6, 9.32, +15.2
Ga Ga Mg Ga Mg Mg Mg Ga Ga Ga Mg Mg Mg Mg Mg, ×6, 9.23, +14.9
Mg Ga Ga Mg Mg Mg Mg Ga Mg Mg Ga Ga Mg Ga Mg, ×6, 9.29, +11.2
Ga Ga Ga Mg Mg Mg Mg Ga Mg Mg Ga Mg Mg Ga Mg, ×6, 9.27, +14.6
Mg Ga Ga Mg Mg Mg Mg Mg Mg Ga Ga Ga Mg Ga Mg, ×6, 9.21, +15.5
Mg Ga Mg Mg Ga Mg Ga Ga Mg Mg Mg Mg Mg Ga Ga, ×6, 9.22, +15.5
Mg Ga Ga Mg Mg Mg Ga Mg Mg Ga Mg Mg Ga Mg Ga, ×6, 9.29, +16.0
Mg Ga Mg Mg Ga Mg Ga Mg Mg Mg Mg Ga Ga Ga Mg, ×6, 9.27, +15.0
Ga Mg Mg Mg Mg Ga Ga Ga Ga Ga Mg Mg Mg Mg Mg, P-1, ×3, 9.23, +15.6
Ga Ga Ga Mg Mg Mg Mg Mg Ga Mg Mg Ga Ga Mg Mg, ×6, 9.29, +16.0
Ga Ga Mg Mg Ga Mg Mg Ga Mg Mg Mg Ga Mg Mg Ga, ×6, 9.24, +14.9
Mg Ga Ga Mg Mg Mg Mg Ga Mg Ga Mg Ga Mg Ga Mg, ×3, 9.26, +13.3
Mg Mg Ga Mg Mg Mg Mg Ga Ga Ga Ga Ga Mg Mg Mg, ×6, 9.24, +14.7
Mg Mg Ga Mg Ga Mg Ga Mg Mg Mg Ga Ga Mg Mg Ga, ×6, 9.24, +14.4
Ga Ga Ga Mg Mg Mg Mg Ga Mg Mg Mg Ga Mg Mg Ga, ×6, 9.30, +13.3
Mg Ga Mg Mg Ga Mg Mg Ga Mg Mg Mg Mg Ga Ga Ga, ×6, 9.24, +15.5
Mg Mg Ga Ga Mg Mg Ga Ga Ga Ga Mg Mg Mg Mg Mg, ×6, 9.24, +15.7
Mg Mg Ga Ga Mg Mg Ga Mg Mg Mg Mg Ga Ga Ga Mg, ×6, 9.25, +15.9
Mg Ga Mg Mg Ga Mg Ga Ga Mg Mg Mg Mg Ga Mg Ga, ×6, 9.24, +14.8
Mg Ga Ga Mg Mg Mg Ga Ga Mg Mg Mg Mg Mg Ga Ga, P-1, ×3, 9.24, +12.0
Mg Ga Ga Mg Mg Mg Ga Ga Ga Ga Mg Mg Mg Mg Mg, ×6, 9.24, +13.8
Mg Ga Ga Mg Mg Mg Ga Mg Mg Mg Mg Ga Ga Ga Mg, ×6, 9.46, +11.4
Mg Ga Mg Mg Mg Mg Mg Ga Mg Mg Ga Ga Ga Ga Mg, ×6, 9.31, +14.7
Mg Ga Ga Mg Mg Ga Ga Mg Mg Mg Mg Mg Ga Mg Ga, ×6, 9.31, +13.8
Mg Ga Mg Mg Ga Mg Ga Mg Mg Mg Ga Ga Ga Mg Mg, ×6, 9.31, +15.4
Mg Ga Mg Mg Ga Mg Mg Mg Mg Mg Ga Ga Ga Ga Mg, ×6, 9.25, +14.9
Mg Mg Ga Ga Mg Mg Mg Mg Mg Mg Ga Ga Ga Ga Mg, ×6, 9.22, +15.5
Mg Ga Ga Mg Mg Mg Mg Mg Mg Mg Ga Ga Ga Ga Mg, ×6, 9.29, +12.8
Mg Ga Ga Mg Mg Mg Mg Ga Mg Mg Ga Mg Mg Ga Ga, ×6, 9.21, +14.1
Mg Ga Mg Mg Ga Ga Ga Mg Mg Mg Mg Mg Ga Mg Ga, ×6, 9.24, +15.2
Mg Ga Ga Mg Mg Mg Ga Mg Mg Mg Ga Ga Ga Mg Mg, ×6, 9.55, +11.6
Mg Mg Ga Mg Mg Ga Ga Mg Mg Mg Ga Ga Mg Mg Ga, ×6, 9.29, +12.9
Ga Ga Mg Mg Mg Ga Ga Mg Mg Mg Mg Mg Ga Mg Ga, ×6, 9.29, +15.3
Mg Ga Ga Mg Mg Mg Mg Mg Mg Mg Ga Ga Mg Ga Ga, ×6, 9.21, +12.9
Mg Mg Ga Mg Ga Mg Ga Mg Mg Mg Mg Ga Ga Ga Mg, ×6, 9.29, +13.9
Mg Ga Mg Mg Mg Ga Ga Mg Mg Mg Mg Ga Ga Mg Ga, ×6, 9.29, +13.9
Mg Mg Ga Mg Mg Ga Mg Mg Mg Mg Ga Ga Ga Ga Mg, ×6, 9.27, +13.8
Mg Ga Ga Mg Mg Ga Ga Mg Mg Mg Mg Mg Ga Ga Mg, ×6, 9.32, +11.7
Mg Mg Ga Mg Mg Ga Ga Mg Mg Mg Ga Ga Ga Mg Mg, P-1, ×3, 9.34, +11.4
Mg Mg Ga Ga Mg Mg Ga Mg Mg Mg Ga Ga Mg Mg Ga, ×6, 9.23, +14.3
Mg Ga Ga Mg Mg Mg Ga Mg Mg Mg Ga Ga Mg Mg Ga, ×6, 9.30, +14.1
Mg Mg Ga Mg Mg Ga Ga Mg Mg Mg Ga Ga Mg Ga Mg, ×6, 9.29, +15.6
Mg Ga Mg Mg Mg Mg Mg Ga Mg Mg Ga Ga Mg Ga Ga, ×6, 9.23, +13.3
Mg Ga Ga Ga Mg Mg Ga Mg Mg Mg Mg Mg Ga Mg Ga, ×6, 9.26, +15.4
Ga Ga Mg Mg Mg Mg Mg Ga Mg Mg Ga Mg Mg Ga Ga, ×6, 9.21, +16.0
Mg Ga Ga Mg Mg Mg Mg Mg Mg Mg Ga Ga Ga Mg Ga, ×6, 9.29, +15.4
Ga Ga Mg Mg Ga Mg Mg Ga Mg Mg Mg Ga Mg Ga Mg, ×6, 9.26, +15.2
Ga Ga Ga Mg Mg Mg Mg Mg Mg Ga Mg Ga Ga Mg Mg, ×6, 9.30, +15.7
Ga Ga Ga Mg Mg Mg Mg Ga Mg Mg Mg Ga Ga Mg Mg, ×6, 9.49, +12.1
Mg Ga Ga Mg Ga Mg Ga Mg Mg Mg Mg Mg Ga Ga Mg, ×6, 9.29, +11.8
Mg Mg Ga Mg Ga Mg Mg Mg Mg Mg Ga Ga Ga Ga Mg, ×6, 9.23, +13.2
Mg Ga Ga Mg Mg Mg Ga Mg Mg Ga Mg Mg Ga Ga Mg, ×3, 9.32, +12.8
Mg Mg Ga Mg Mg Ga Ga Mg Mg Mg Mg Ga Ga Ga Mg, ×6, 9.30, +12.9
Mg Ga Mg Mg Ga Mg Ga Mg Mg Mg Mg Ga Ga Mg Ga, ×6, 9.26, +14.2
Mg Ga Mg Mg Mg Mg Mg Ga Mg Mg Mg Ga Ga Ga Ga, P-1, ×3, 9.25, +11.1
Mg Ga Ga Mg Mg Mg Ga Mg Mg Mg Mg Ga Ga Mg Ga, ×6, 9.46, +10.7
Mg Mg Ga Ga Mg Mg Ga Mg Mg Mg Mg Ga Ga Mg Ga, ×6, 9.25, +15.3
Mg Ga Mg Mg Ga Mg Ga Ga Mg Mg Mg Mg Ga Ga Mg, P-1, ×3, 9.25, +11.8
Mg Ga Mg Mg Mg Mg Ga Ga Mg Mg Mg Ga Mg Ga Ga, ×6, 9.26, +14.4
Ga Ga Mg Mg Mg Mg Ga Ga Ga Ga Mg Mg Mg Mg Mg, ×6, 9.22, +14.6
Ga Ga Ga Mg Mg Mg Mg Ga Mg Mg Mg Ga Mg Ga Mg, ×6, 9.30, +13.6
Mg Mg Ga Mg Ga Mg Ga Mg Mg Mg Ga Ga Mg Ga Mg, ×6, 9.26, +14.6

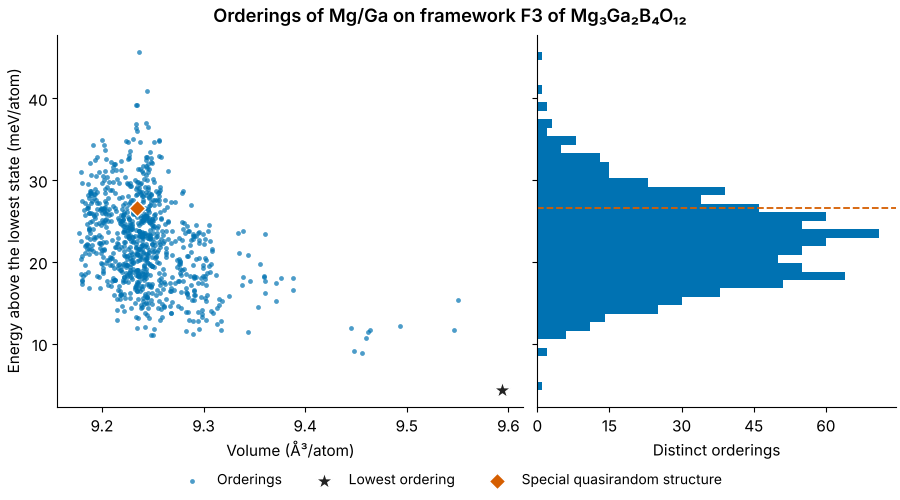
The 855 distinct orderings of Mg/Ga in the 63-atom cell of framework F3 lie from +4.3 to +45.7 meV/atom once relaxed. The special quasirandom structure lies at +26.6. The mean over all arrangements is +22.5.
